# Photoelasticity: K3TaNbRuO9, polymorph F1

The nominal charges in K3TaNbRuO9 are K +1, Ta +5, Nb +5, Ru +5 and O -2.

## Ordering S67 (P1)

It stands for 50% of the polymorph at 300 K. Its modes are its own, so what follows isn't averaged with other orderings.

The modes are from r²SCAN+rVV10 with a Hubbard U of 3.45 eV on Ru, and the response to a field from HSE06, in our DFT code. The log of the vibrations tells of the spins and the U.

A strain changes the refractive indices. The photoelastic tensor p is the slope of the inverse of ε∞ against the strain.

The relaxed cell was strained in each of the six ways, in both senses, with the atoms held at their fractional places. The stress in GPa, positive in tension, and the forces in eV/Å are from r²SCAN+rVV10 with a Hubbard U of 3.45 eV on Ru on a mesh of 4×4×4 k-points. ε∞ is from HSE06 on a mesh of 2×2×2. Shears are engineering strains, and tensors are listed as xx, yy, zz, yz, xz and xy. Our DFT code returned:

```
strain xx +1%
stress 3.7862 0.8793 1.1766 -0.1676 -0.2864 0.1285
ε∞ 6.400342 6.405383 6.317111 0.064623 -0.060165 0.100035
O1 -0.00327 -0.00501 -0.00159
O2 0.00530 -0.00165 -0.00429
O3 0.00082 -0.00119 0.00295
O4 0.00066 0.02122 0.01137
O5 0.03628 0.00448 -0.01296
O6 -0.01155 0.00771 -0.01718
O7 -0.00041 0.01864 0.00836
O8 0.00372 0.00096 -0.00404
O9 -0.00761 0.00590 -0.01195
O10 0.00272 0.01782 0.00744
O11 -0.01329 -0.00428 0.00508
O12 0.00018 -0.00417 0.00737
O13 -0.00598 -0.02136 -0.00785
O14 0.00140 0.00179 -0.00292
O15 0.00647 -0.00421 0.01107
O16 -0.00136 0.00618 0.00099
O17 0.00840 0.00267 -0.00265
O18 -0.01774 0.00923 -0.01802
O19 0.00415 -0.02203 -0.01053
O20 0.03905 0.00701 -0.01513
O21 0.00331 0.00042 -0.00156
O22 0.00372 0.00462 0.00084
O23 -0.01713 -0.00200 0.00228
O24 0.02719 -0.01287 0.02845
O25 0.00176 0.00611 0.00195
O26 -0.02627 -0.00618 0.01209
O27 0.00038 0.00130 -0.00022
O28 0.00665 -0.00130 0.00056
O29 0.02091 0.00265 -0.00648
O30 0.01209 -0.00975 0.01705
O31 -0.00313 -0.01712 -0.00714
O32 -0.03304 -0.00640 0.01099
O33 0.01411 -0.01073 0.02324
O34 -0.00394 0.00446 0.00154
O35 -0.01535 -0.00433 0.00389
O36 -0.02094 0.01358 -0.03095
K1 0.00117 -0.00175 -0.00473
K2 -0.00052 0.01112 0.00440
K3 -0.00293 0.00457 0.00519
K4 0.00098 0.00374 0.00036
K5 0.00049 -0.00155 -0.00232
K6 -0.00031 -0.00716 -0.00230
K7 0.00087 -0.00143 -0.00227
K8 -0.00148 0.00480 -0.00140
K9 -0.00018 0.00635 0.00281
K10 0.00009 -0.00660 -0.00341
K11 -0.00155 -0.00497 0.00040
K12 0.00052 -0.00684 -0.00032
Nb1 -0.05372 -0.00283 0.03080
Nb2 -0.02167 -0.01063 0.00322
Nb3 0.06128 0.01956 -0.02524
Nb4 0.01565 0.00847 -0.00462
Ru1 0.04758 0.00679 -0.01881
Ru2 -0.05611 -0.01489 0.01379
Ru3 -0.00220 0.00205 0.00062
Ru4 -0.00360 0.00219 0.00340
Ta1 -0.03616 -0.01231 0.01887
Ta2 -0.01629 0.00075 0.00013
Ta3 0.03263 0.00455 -0.01587
Ta4 0.01723 -0.00623 -0.00475

strain xx -1%
stress -4.0923 -0.9387 -1.2849 0.1908 0.3719 -0.1651
ε∞ 6.310221 6.360590 6.296540 0.053427 -0.074757 0.105909
O1 0.00173 0.00361 -0.00100
O2 -0.00912 0.00283 0.00351
O3 0.00109 -0.00050 0.00134
O4 0.00199 -0.02005 -0.00867
O5 -0.03413 -0.00403 0.01202
O6 0.00875 -0.00628 0.01621
O7 -0.00036 -0.01848 -0.00735
O8 -0.00579 -0.00119 0.00287
O9 0.00788 -0.00495 0.01324
O10 -0.00115 -0.01473 -0.00573
O11 0.01404 0.00409 -0.00586
O12 0.00303 0.00108 -0.00199
O13 0.00986 0.02024 0.00734
O14 -0.00159 0.00044 0.00058
O15 -0.00555 0.00500 -0.00945
O16 0.00123 -0.00279 -0.00161
O17 -0.01148 -0.00304 0.00364
O18 0.01917 -0.00811 0.01894
O19 -0.00390 0.01896 0.00934
O20 -0.04374 -0.00838 0.01506
O21 -0.00182 -0.00259 0.00452
O22 -0.00580 -0.00637 -0.00041
O23 0.01960 0.00270 -0.00585
O24 -0.02447 0.01121 -0.02493
O25 -0.00549 -0.00303 -0.00237
O26 0.03277 0.00752 -0.01049
O27 -0.00245 0.00238 -0.00323
O28 -0.00730 -0.00473 -0.00033
O29 -0.02033 -0.00514 0.00510
O30 -0.00943 0.00658 -0.01806
O31 0.00581 0.01726 0.00808
O32 0.03471 0.00753 -0.01190
O33 -0.01681 0.01247 -0.02661
O34 0.00343 -0.00130 -0.00171
O35 0.01639 0.00246 -0.00214
O36 0.01927 -0.01433 0.03048
K1 -0.00122 0.00160 0.00370
K2 -0.00119 -0.01316 -0.00609
K3 0.00227 -0.00405 -0.00618
K4 -0.00176 -0.00360 -0.00093
K5 -0.00130 0.00319 0.00045
K6 0.00023 0.00711 -0.00025
K7 -0.00100 0.00187 0.00460
K8 0.00018 -0.00209 -0.00102
K9 0.00029 -0.00676 -0.00302
K10 0.00012 0.00472 0.00564
K11 0.00107 0.00457 -0.00203
K12 0.00002 0.00693 0.00180
Nb1 0.05591 0.00418 -0.02843
Nb2 0.02416 0.00885 -0.00087
Nb3 -0.06624 -0.01988 0.02337
Nb4 -0.01722 -0.00703 -0.00039
Ru1 -0.05023 -0.00550 0.01800
Ru2 0.05964 0.01438 -0.01824
Ru3 -0.00109 0.00034 -0.00068
Ru4 0.00135 -0.00100 -0.00792
Ta1 0.04049 0.00917 -0.01455
Ta2 0.01234 -0.00178 0.00304
Ta3 -0.03516 -0.00378 0.01727
Ta4 -0.01172 0.00537 0.01017

strain yy +1%
stress 0.8839 3.8262 1.1262 0.3548 0.0542 -0.0237
ε∞ 6.375687 6.430507 6.317344 0.051351 -0.069232 0.104410
O1 -0.00410 0.00029 -0.00337
O2 -0.00559 0.00047 0.00043
O3 -0.00208 -0.00123 -0.00371
O4 0.00245 0.01917 0.00546
O5 0.02486 0.00262 -0.01187
O6 -0.01067 0.00924 -0.01917
O7 0.00076 0.04307 0.01579
O8 -0.01393 -0.00411 0.00448
O9 -0.00653 0.00700 -0.01335
O10 -0.00085 0.03497 0.01301
O11 0.01557 0.00682 -0.00722
O12 0.00429 -0.00031 0.00756
O13 0.00008 -0.01715 -0.00271
O14 -0.00250 -0.00264 -0.00040
O15 0.01179 -0.00843 0.02131
O16 0.00218 0.00330 -0.00088
O17 -0.00547 -0.00616 0.00068
O18 -0.01637 0.01618 -0.02996
O19 0.00039 -0.00278 0.00171
O20 -0.00229 0.00407 0.00027
O21 0.00228 -0.00276 0.00425
O22 -0.00164 0.00312 0.00222
O23 0.00414 0.00413 -0.00247
O24 0.01513 -0.02160 0.02524
O25 -0.00427 0.00538 0.00039
O26 0.00131 -0.00785 0.00086
O27 -0.00080 0.00078 -0.00112
O28 0.00020 0.00909 0.00479
O29 0.01994 0.01301 -0.00783
O30 0.01249 -0.01164 0.02002
O31 0.00249 0.02422 0.00914
O32 -0.01872 -0.00560 0.00779
O33 0.00737 -0.00866 0.01544
O34 -0.00146 -0.03434 -0.01140
O35 -0.01779 -0.00528 0.00907
O36 -0.00945 0.01389 -0.01523
K1 0.00132 -0.00068 -0.00414
K2 -0.00838 -0.00675 0.00716
K3 -0.00524 -0.00253 0.00404
K4 -0.00166 -0.00349 0.00074
K5 0.00261 0.00319 -0.00033
K6 0.00449 0.00361 -0.00438
K7 0.00133 -0.00066 -0.00369
K8 -0.00368 0.00087 -0.00047
K9 -0.00275 0.00025 0.00669
K10 0.00310 0.00177 -0.00442
K11 0.00148 0.00053 -0.00328
K12 0.00479 0.00261 -0.00211
Nb1 -0.00159 -0.04291 -0.01816
Nb2 0.00791 0.01575 0.00716
Nb3 -0.00570 -0.07462 -0.02775
Nb4 -0.00732 -0.02068 -0.01136
Ru1 -0.00061 0.00397 0.00196
Ru2 0.00461 0.04335 0.01071
Ru3 -0.00299 -0.00595 -0.00301
Ru4 -0.00168 -0.06157 -0.02645
Ta1 0.01033 -0.02256 -0.00754
Ta2 -0.00532 0.00744 -0.00057
Ta3 -0.00851 0.04904 0.02255
Ta4 0.01023 0.02976 0.01744

strain yy -1%
stress -0.9340 -4.1573 -1.2308 -0.4532 -0.0543 0.0254
ε∞ 6.330314 6.340211 6.296052 0.069807 -0.063687 0.100751
O1 0.00314 -0.00258 0.00099
O2 0.00379 0.00045 -0.00184
O3 0.00395 -0.00038 0.00799
O4 0.00000 -0.01912 -0.00290
O5 -0.02039 -0.00168 0.00987
O6 0.00799 -0.00762 0.01812
O7 -0.00175 -0.04600 -0.01622
O8 0.01146 0.00401 -0.00602
O9 0.00706 -0.00565 0.01456
O10 0.00285 -0.03549 -0.01262
O11 -0.01511 -0.00747 0.00718
O12 -0.00125 -0.00288 -0.00217
O13 0.00376 0.01732 0.00229
O14 0.00212 0.00491 -0.00221
O15 -0.01139 0.00905 -0.01985
O16 -0.00274 0.00147 0.00059
O17 0.00308 0.00626 -0.00002
O18 0.01787 -0.01478 0.03083
O19 -0.00001 -0.00034 -0.00333
O20 0.00079 -0.00480 -0.00190
O21 -0.00065 0.00061 -0.00126
O22 -0.00020 -0.00502 -0.00197
O23 -0.00441 -0.00377 -0.00042
O24 -0.01246 0.01986 -0.02151
O25 0.00098 -0.00265 -0.00063
O26 0.00271 0.00858 0.00176
O27 -0.00127 0.00294 -0.00231
O28 -0.00070 -0.01598 -0.00489
O29 -0.01839 -0.01540 0.00628
O30 -0.01006 0.00829 -0.02103
O31 -0.00016 -0.02513 -0.00941
O32 0.01832 0.00608 -0.00784
O33 -0.01000 0.01000 -0.01848
O34 0.00096 0.04095 0.01260
O35 0.01796 0.00294 -0.00727
O36 0.00783 -0.01454 0.01435
K1 -0.00141 0.00039 0.00308
K2 0.00690 0.00539 -0.00895
K3 0.00473 0.00344 -0.00504
K4 0.00093 0.00386 -0.00132
K5 -0.00344 -0.00167 -0.00154
K6 -0.00463 -0.00393 0.00192
K7 -0.00159 0.00098 0.00601
K8 0.00234 0.00186 -0.00199
K9 0.00292 -0.00037 -0.00696
K10 -0.00304 -0.00406 0.00663
K11 -0.00200 -0.00107 0.00173
K12 -0.00432 -0.00275 0.00366
Nb1 0.00277 0.04532 0.02234
Nb2 -0.00533 -0.01696 -0.00445
Nb3 0.00251 0.07715 0.02641
Nb4 0.00547 0.02191 0.00645
Ru1 0.00008 -0.00275 -0.00408
Ru2 -0.00359 -0.04616 -0.01471
Ru3 -0.00046 0.00853 0.00329
Ru4 -0.00084 0.06595 0.02393
Ta1 -0.00732 0.01982 0.01355
Ta2 0.00193 -0.00729 0.00376
Ta3 0.00657 -0.04860 -0.02240
Ta4 -0.00489 -0.03142 -0.01258

strain zz +1%
stress 1.1831 1.1347 3.5611 -0.2070 0.2537 -0.1118
ε∞ 6.367123 6.397814 6.356230 0.063750 -0.071951 0.103987
O1 -0.00258 0.00030 -0.00680
O2 -0.00016 -0.00079 0.00555
O3 -0.00040 -0.00109 0.00011
O4 0.00121 0.02351 0.01793
O5 0.02757 0.00530 -0.01851
O6 -0.00466 0.00287 -0.01034
O7 -0.00009 0.02743 0.01945
O8 -0.01555 -0.00303 0.00219
O9 -0.00331 0.00265 -0.01381
O10 0.00064 0.02481 0.00932
O11 0.01523 0.00225 -0.00248
O12 -0.00147 -0.00025 -0.00438
O13 0.00103 -0.02221 -0.01458
O14 0.00051 0.00114 -0.00277
O15 0.00106 -0.00183 0.01047
O16 0.00090 0.00235 0.00634
O17 0.00049 -0.00003 -0.00190
O18 -0.01903 0.01760 -0.04897
O19 0.00013 -0.02049 -0.01349
O20 0.00851 0.00147 -0.00779
O21 0.00645 -0.00662 0.01475
O22 -0.00073 0.00024 -0.00043
O23 -0.00291 0.00128 -0.00493
O24 0.03005 -0.02504 0.06709
O25 -0.00205 0.00352 -0.00041
O26 -0.00486 -0.00112 0.00610
O27 0.00098 -0.00065 0.00113
O28 -0.00028 0.00228 0.00290
O29 0.02278 0.00409 -0.01559
O30 0.00569 -0.00574 0.01366
O31 0.00165 -0.01214 -0.00014
O32 -0.02524 -0.00529 0.01757
O33 0.01210 -0.00991 0.03196
O34 -0.00026 -0.00506 -0.00519
O35 -0.02003 -0.00509 0.01619
O36 -0.01942 0.01285 -0.04451
K1 -0.00125 0.00104 0.00037
K2 0.00650 -0.00699 -0.01360
K3 0.00108 -0.00295 -0.00698
K4 0.00460 -0.00372 -0.00294
K5 0.00003 0.00237 0.00314
K6 -0.00181 0.00126 0.00887
K7 -0.00186 0.00140 0.00221
K8 -0.00381 0.00397 -0.00759
K9 0.00360 -0.00097 -0.00646
K10 -0.00662 0.00420 0.00514
K11 -0.00176 -0.00103 0.00358
K12 -0.00135 0.00142 0.01052
Nb1 0.00696 -0.00663 0.02680
Nb2 -0.00249 0.00030 -0.02261
Nb3 -0.00619 0.00233 -0.04238
Nb4 -0.00216 0.00101 0.01822
Ru1 0.00706 -0.00269 0.00011
Ru2 -0.01161 0.00698 0.00039
Ru3 -0.00178 0.00079 -0.00339
Ru4 0.00004 -0.00635 -0.00575
Ta1 0.00037 -0.00313 -0.01053
Ta2 -0.01073 0.00518 0.00157
Ta3 0.00374 -0.00501 0.02151
Ta4 0.00549 -0.00235 -0.00590

strain zz -1%
stress -1.2777 -1.2213 -3.7934 0.2522 -0.3089 0.1383
ε∞ 6.340553 6.369700 6.259084 0.054536 -0.060224 0.100742
O1 0.00101 -0.00169 0.00433
O2 -0.00186 0.00180 -0.00708
O3 0.00236 -0.00049 0.00430
O4 0.00131 -0.02298 -0.01514
O5 -0.02352 -0.00474 0.01659
O6 0.00189 -0.00130 0.00954
O7 -0.00074 -0.02784 -0.01854
O8 0.01338 0.00303 -0.00355
O9 0.00405 -0.00175 0.01600
O10 0.00105 -0.02222 -0.00752
O11 -0.01512 -0.00289 0.00201
O12 0.00507 -0.00315 0.01097
O13 0.00253 0.02163 0.01393
O14 -0.00087 0.00101 0.00031
O15 -0.00030 0.00266 -0.00918
O16 -0.00115 0.00124 -0.00699
O17 -0.00313 -0.00015 0.00272
O18 0.02163 -0.01754 0.05213
O19 0.00027 0.01794 0.01235
O20 -0.01022 -0.00212 0.00627
O21 -0.00541 0.00501 -0.01286
O22 -0.00112 -0.00178 0.00103
O23 0.00263 -0.00086 0.00204
O24 -0.02913 0.02492 -0.06631
O25 -0.00148 -0.00046 0.00024
O26 0.00911 0.00162 -0.00340
O27 -0.00317 0.00452 -0.00469
O28 -0.00006 -0.00859 -0.00244
O29 -0.02157 -0.00638 0.01386
O30 -0.00310 0.00256 -0.01488
O31 0.00074 0.01271 0.00070
O32 0.02520 0.00597 -0.01769
O33 -0.01564 0.01225 -0.03676
O34 -0.00037 0.00840 0.00509
O35 0.02073 0.00313 -0.01442
O36 0.01905 -0.01429 0.04597
K1 0.00125 -0.00135 -0.00154
K2 -0.00843 0.00553 0.01268
K3 -0.00184 0.00393 0.00649
K4 -0.00531 0.00395 0.00256
K5 -0.00073 -0.00093 -0.00519
K6 0.00206 -0.00160 -0.01196
K7 0.00173 -0.00104 -0.00009
K8 0.00218 -0.00110 0.00548
K9 -0.00376 0.00078 0.00674
K10 0.00681 -0.00632 -0.00338
K11 0.00142 0.00058 -0.00542
K12 0.00222 -0.00166 -0.00963
Nb1 -0.00640 0.00718 -0.02384
Nb2 0.00424 -0.00139 0.02467
Nb3 0.00400 -0.00302 0.03975
Nb4 0.00131 -0.00040 -0.02261
Ru1 -0.00731 0.00457 -0.00220
Ru2 0.01251 -0.00785 -0.00354
Ru3 -0.00144 0.00136 0.00347
Ru4 -0.00258 0.00695 0.00141
Ta1 0.00158 -0.00006 0.01490
Ta2 0.00859 -0.00688 0.00269
Ta3 -0.00519 0.00678 -0.02066
Ta4 -0.00098 0.00280 0.01027

strain yz +2%
stress -0.3937 0.6974 -0.5416 2.7729 -0.2698 0.1204
ε∞ 6.365118 6.365648 6.316836 0.089890 -0.063833 0.098556
O1 -0.00413 -0.00070 -0.00618
O2 -0.00229 0.00479 -0.00332
O3 -0.00066 -0.00086 -0.00186
O4 0.00177 -0.00628 0.00079
O5 -0.00011 -0.00705 0.00049
O6 -0.01311 0.00181 -0.01577
O7 -0.00002 0.01317 0.01144
O8 0.00356 -0.00336 -0.00100
O9 -0.00853 0.00045 -0.00802
O10 -0.00070 0.00685 0.00480
O11 0.00642 0.00426 -0.00262
O12 0.00425 -0.00296 0.01288
O13 0.00248 0.01175 0.00141
O14 -0.00683 -0.00148 -0.00011
O15 0.00973 0.00152 0.01719
O16 0.00248 -0.00129 -0.00043
O17 -0.00929 -0.00410 0.00208
O18 0.00694 -0.01732 0.01564
O19 0.00034 0.02059 0.00976
O20 -0.01442 -0.00382 0.00933
O21 -0.00574 0.00658 -0.01043
O22 -0.00310 0.00025 0.00198
O23 0.01026 -0.00072 0.00101
O24 -0.01454 0.02254 -0.04046
O25 -0.00356 0.00339 -0.00056
O26 0.00542 0.00118 -0.00629
O27 -0.00146 0.00373 -0.00570
O28 -0.00042 0.00482 0.00721
O29 -0.00239 -0.00366 0.00863
O30 0.01054 -0.00015 0.01266
O31 0.00334 0.03738 0.02032
O32 0.00862 0.00650 -0.00617
O33 -0.00533 0.01334 -0.01117
O34 -0.00081 -0.02608 -0.01604
O35 0.00366 0.00509 -0.00201
O36 0.01140 -0.01416 0.02766
K1 -0.00192 -0.00346 0.00387
K2 0.01256 0.01531 -0.01279
K3 0.00787 0.00668 -0.00656
K4 0.00229 0.00207 -0.00515
K5 -0.00385 -0.00039 -0.00025
K6 -0.00952 -0.01029 0.00264
K7 -0.00191 -0.00426 0.00440
K8 0.00393 0.00700 -0.00020
K9 0.00586 0.01233 -0.00681
K10 -0.00473 -0.00850 0.01062
K11 -0.00331 -0.00711 0.00104
K12 -0.00932 -0.01078 0.00499
Nb1 -0.00901 -0.01776 -0.05585
Nb2 0.01953 0.00410 0.04092
Nb3 -0.00188 -0.08845 -0.00947
Nb4 -0.01227 -0.01008 -0.04116
Ru1 -0.01071 -0.00189 -0.00326
Ru2 0.01749 0.04385 0.03710
Ru3 0.00021 -0.00589 -0.00176
Ru4 -0.00699 -0.05229 -0.04936
Ta1 0.00895 -0.02624 -0.00226
Ta2 0.00580 0.00922 0.00850
Ta3 -0.00897 0.05326 0.01521
Ta4 0.00616 0.01758 0.03844

strain yz -2%
stress 0.3217 -0.9162 0.3764 -2.8065 0.2343 -0.1035
ε∞ 6.345298 6.407222 6.300069 0.029538 -0.068362 0.106141
O1 0.00295 -0.00015 0.00430
O2 0.00056 -0.00391 0.00164
O3 0.00246 -0.00071 0.00618
O4 0.00088 0.00814 0.00103
O5 0.00472 0.00782 -0.00213
O6 0.00963 -0.00077 0.01402
O7 -0.00068 -0.01421 -0.01198
O8 -0.00636 0.00322 -0.00034
O9 0.00842 0.00040 0.00873
O10 0.00258 -0.00460 -0.00434
O11 -0.00566 -0.00496 0.00233
O12 -0.00076 -0.00025 -0.00692
O13 0.00112 -0.01382 -0.00123
O14 0.00643 0.00384 -0.00245
O15 -0.00849 -0.00006 -0.01524
O16 -0.00285 0.00547 0.00001
O17 0.00680 0.00420 -0.00137
O18 -0.00526 0.01771 -0.01357
O19 -0.00018 -0.02539 -0.01010
O20 0.01276 0.00349 -0.01098
O21 0.00680 -0.00836 0.01249
O22 0.00141 -0.00183 -0.00153
O23 -0.01063 0.00106 -0.00368
O24 0.01658 -0.02387 0.04279
O25 0.00021 -0.00025 0.00060
O26 -0.00130 -0.00080 0.00900
O27 -0.00074 0.00012 0.00215
O28 -0.00012 -0.01155 -0.00685
O29 0.00418 0.00170 -0.01018
O30 -0.00738 -0.00253 -0.01320
O31 -0.00084 -0.03976 -0.01897
O32 -0.00916 -0.00616 0.00593
O33 0.00261 -0.01128 0.00736
O34 0.00026 0.03169 0.01613
O35 -0.00349 -0.00747 0.00360
O36 -0.01291 0.01379 -0.02790
K1 0.00172 0.00325 -0.00457
K2 -0.01437 -0.01652 0.01100
K3 -0.00856 -0.00607 0.00542
K4 -0.00313 -0.00168 0.00484
K5 0.00315 0.00195 -0.00165
K6 0.00960 0.00963 -0.00517
K7 0.00156 0.00462 -0.00174
K8 -0.00529 -0.00395 -0.00236
K9 -0.00564 -0.01221 0.00634
K10 0.00482 0.00633 -0.00841
K11 0.00277 0.00627 -0.00253
K12 0.01004 0.01034 -0.00357
Nb1 0.00949 0.01948 0.05702
Nb2 -0.01610 -0.00620 -0.03706
Nb3 -0.00122 0.09304 0.00721
Nb4 0.00981 0.01150 0.03503
Ru1 0.01004 0.00418 0.00179
Ru2 -0.01562 -0.04855 -0.04096
Ru3 -0.00358 0.00847 0.00172
Ru4 0.00368 0.05686 0.04543
Ta1 -0.00576 0.02448 0.00828
Ta2 -0.00879 -0.01246 -0.00616
Ta3 0.00732 -0.05439 -0.01351
Ta4 -0.00049 -0.01833 -0.03171

strain xz +2%
stress -0.7703 0.0702 0.4618 -0.2227 2.8978 -0.3612
ε∞ 6.373681 6.382427 6.297920 0.061172 -0.037455 0.113368
O1 -0.00413 0.00692 -0.00414
O2 -0.01158 0.00232 0.00395
O3 -0.00092 -0.00125 -0.00061
O4 0.00777 0.00660 0.00437
O5 -0.00460 0.00193 0.00701
O6 0.00403 -0.01039 0.01652
O7 0.00470 0.00937 0.00583
O8 -0.03118 -0.00590 0.01398
O9 0.00310 -0.00833 0.01051
O10 -0.00119 0.01027 0.00378
O11 0.03341 0.00825 -0.01617
O12 -0.00168 0.00052 -0.01152
O13 -0.00034 -0.00716 -0.00973
O14 0.00031 0.00175 0.00151
O15 -0.00338 0.00645 -0.01475
O16 0.00416 0.00165 0.00231
O17 -0.00963 -0.00347 0.00452
O18 -0.01987 0.01426 -0.03442
O19 -0.00549 -0.00565 -0.00063
O20 -0.03183 -0.00647 0.01737
O21 0.01088 -0.00985 0.02112
O22 -0.00240 -0.00835 -0.00054
O23 0.01410 0.00160 -0.00551
O24 0.02966 -0.01638 0.05115
O25 -0.00240 -0.00640 -0.00130
O26 0.02722 0.00653 -0.01299
O27 -0.00005 0.00150 0.00104
O28 -0.00062 -0.00397 0.00527
O29 0.00989 0.00235 -0.00038
O30 -0.00155 0.00611 -0.01487
O31 0.00496 0.00107 0.00015
O32 0.00259 0.00060 -0.00571
O33 0.01130 -0.00141 0.00428
O34 -0.00054 -0.00526 -0.00563
O35 -0.01000 -0.00312 0.00335
O36 -0.01902 0.00290 -0.01646
K1 -0.00286 -0.00121 -0.00466
K2 0.00931 0.01261 0.01422
K3 0.00884 0.00739 0.00750
K4 0.00098 0.00280 0.00565
K5 -0.00555 -0.00305 -0.00269
K6 -0.00567 -0.00971 -0.00581
K7 -0.00360 -0.00205 -0.00360
K8 0.00305 0.00580 -0.00333
K9 0.00385 0.00668 0.00691
K10 -0.00562 -0.00583 -0.01044
K11 0.00010 -0.00284 -0.00249
K12 -0.00608 -0.00959 -0.00505
Nb1 0.07112 0.00641 -0.00348
Nb2 0.00290 0.01510 -0.04750
Nb3 -0.08761 -0.00135 0.00502
Nb4 -0.00333 -0.00971 0.04012
Ru1 -0.04334 -0.01469 0.04828
Ru2 0.05544 0.01716 -0.05750
Ru3 -0.00090 0.00400 -0.00238
Ru4 -0.00269 0.00150 0.00228
Ta1 0.02373 0.01359 -0.03971
Ta2 0.01279 0.00568 -0.01082
Ta3 -0.01105 -0.02211 0.04625
Ta4 -0.01948 -0.00622 0.00056

strain xz -2%
stress 0.5454 -0.1470 -0.6638 0.2828 -2.8940 0.3605
ε∞ 6.339137 6.387900 6.318900 0.056956 -0.095929 0.092242
O1 0.00259 -0.00814 0.00177
O2 0.00860 -0.00122 -0.00511
O3 0.00288 -0.00029 0.00523
O4 -0.00480 -0.00563 -0.00179
O5 0.00818 -0.00087 -0.00744
O6 -0.00644 0.01277 -0.01864
O7 -0.00508 -0.00914 -0.00499
O8 0.02686 0.00533 -0.01609
O9 -0.00239 0.01001 -0.01003
O10 0.00312 -0.00695 -0.00208
O11 -0.03089 -0.00830 0.01665
O12 0.00525 -0.00403 0.01777
O13 0.00352 0.00600 0.00924
O14 -0.00089 0.00045 -0.00369
O15 0.00420 -0.00648 0.01752
O16 -0.00425 0.00174 -0.00303
O17 0.00639 0.00306 -0.00369
O18 0.02161 -0.01368 0.03665
O19 0.00568 0.00282 -0.00027
O20 0.02780 0.00532 -0.01848
O21 -0.00971 0.00840 -0.01937
O22 0.00035 0.00671 0.00101
O23 -0.01329 -0.00112 0.00273
O24 -0.02795 0.01594 -0.04969
O25 -0.00135 0.00938 0.00095
O26 -0.02120 -0.00532 0.01538
O27 -0.00216 0.00240 -0.00462
O28 0.00035 -0.00202 -0.00483
O29 -0.00751 -0.00425 -0.00043
O30 0.00395 -0.01007 0.01488
O31 -0.00243 -0.00098 0.00060
O32 -0.00253 -0.00014 0.00438
O33 -0.01490 0.00323 -0.00835
O34 -0.00026 0.00831 0.00535
O35 0.00940 0.00072 -0.00233
O36 0.01876 -0.00396 0.01747
K1 0.00271 0.00114 0.00382
K2 -0.01159 -0.01433 -0.01586
K3 -0.00976 -0.00687 -0.00861
K4 -0.00195 -0.00238 -0.00595
K5 0.00513 0.00471 0.00098
K6 0.00610 0.00958 0.00331
K7 0.00330 0.00255 0.00604
K8 -0.00467 -0.00331 0.00059
K9 -0.00368 -0.00697 -0.00713
K10 0.00577 0.00366 0.01239
K11 -0.00065 0.00238 0.00085
K12 0.00703 0.00959 0.00649
Nb1 -0.06747 -0.00482 0.00642
Nb2 0.00102 -0.01815 0.05169
Nb3 0.08068 0.00026 -0.00696
Nb4 0.00086 0.01225 -0.04690
Ru1 0.03946 0.01681 -0.05044
Ru2 -0.04956 -0.01848 0.05418
Ru3 -0.00236 -0.00181 0.00237
Ru4 -0.00064 -0.00035 -0.00660
Ta1 -0.01959 -0.01777 0.04634
Ta2 -0.01331 -0.00626 0.01309
Ta3 0.00847 0.02380 -0.04818
Ta4 0.02323 0.00477 0.00544

strain xy +2%
stress 0.2510 -0.0781 -0.2838 0.1153 -0.3568 2.2477
ε∞ 6.350452 6.390234 6.310525 0.058138 -0.058753 0.147414
O1 -0.00605 -0.00697 -0.00265
O2 -0.00022 -0.00355 -0.00089
O3 0.00124 -0.00118 0.00426
O4 0.00877 -0.00204 -0.00082
O5 0.00670 0.00987 -0.00263
O6 -0.00416 0.00327 -0.01073
O7 0.00865 -0.00155 -0.00151
O8 0.00634 0.00498 -0.00423
O9 -0.00178 0.00269 -0.01105
O10 0.00305 0.00027 0.00059
O11 -0.01542 -0.00738 0.00794
O12 0.00586 -0.00600 0.00831
O13 -0.00911 -0.00355 0.00274
O14 -0.00092 0.00152 -0.00147
O15 0.00482 0.00128 0.00977
O16 0.00267 0.00548 0.00104
O17 -0.00126 -0.00091 -0.00031
O18 0.00766 -0.01205 0.01178
O19 -0.00427 -0.00218 -0.00176
O20 0.01261 0.00703 -0.00395
O21 -0.00310 0.00565 -0.00637
O22 0.00382 0.00530 0.00069
O23 -0.00483 0.00055 -0.00025
O24 -0.01391 0.01652 -0.01697
O25 -0.00043 0.00272 0.00020
O26 -0.00808 -0.00634 0.00262
O27 -0.00195 0.00339 -0.00330
O28 0.00336 -0.00495 -0.00355
O29 0.00219 0.00699 0.00343
O30 0.00397 -0.00248 0.00846
O31 0.00356 0.00338 0.00296
O32 -0.00306 -0.00842 -0.00057
O33 -0.00600 0.00261 -0.00044
O34 -0.00576 0.00400 0.00294
O35 0.00486 -0.00734 -0.00336
O36 0.00839 -0.00360 0.00341
K1 -0.00174 0.00024 -0.00244
K2 0.02342 -0.01526 0.01279
K3 0.00915 -0.00484 0.00685
K4 0.00859 -0.00539 0.00279
K5 -0.00664 0.00297 -0.00522
K6 -0.01260 0.00757 -0.01114
K7 -0.00233 0.00221 -0.00080
K8 0.00044 0.00114 0.00415
K9 0.00869 -0.00629 0.00609
K10 -0.01203 0.00677 -0.00413
K11 -0.00544 0.00380 -0.00419
K12 -0.01220 0.00750 -0.00749
Nb1 -0.03829 -0.00196 0.00390
Nb2 0.00324 -0.01449 0.02607
Nb3 0.02346 0.00824 -0.00180
Nb4 -0.00661 0.01385 -0.02355
Ru1 0.02130 0.01912 -0.01938
Ru2 -0.00392 -0.02247 0.01738
Ru3 -0.00476 0.00354 0.00588
Ru4 -0.01721 -0.00499 -0.00834
Ta1 -0.00999 -0.02227 0.01286
Ta2 -0.00522 -0.00161 0.00755
Ta3 0.01083 0.01813 -0.01286
Ta4 0.02167 -0.00256 0.00071

strain xy -2%
stress -0.3339 0.0183 0.2156 -0.1090 0.3633 -2.2486
ε∞ 6.361855 6.382765 6.306183 0.062759 -0.076135 0.058312
O1 0.00446 0.00535 -0.00018
O2 -0.00220 0.00469 -0.00044
O3 0.00063 -0.00026 -0.00006
O4 -0.00672 0.00324 0.00373
O5 -0.00180 -0.00963 0.00056
O6 0.00092 -0.00156 0.00852
O7 -0.00984 0.00175 0.00261
O8 -0.00872 -0.00458 0.00262
O9 0.00164 -0.00141 0.01110
O10 -0.00123 0.00248 0.00083
O11 0.01614 0.00613 -0.00824
O12 -0.00257 0.00284 -0.00252
O13 0.01276 0.00281 -0.00317
O14 0.00051 0.00055 -0.00100
O15 -0.00376 -0.00078 -0.00710
O16 -0.00313 -0.00118 -0.00125
O17 -0.00125 0.00073 0.00100
O18 -0.00681 0.01368 -0.01169
O19 0.00484 -0.00086 0.00061
O20 -0.01478 -0.00759 0.00264
O21 0.00453 -0.00790 0.00911
O22 -0.00535 -0.00690 -0.00027
O23 0.00528 -0.00006 -0.00277
O24 0.01732 -0.01859 0.02108
O25 -0.00288 0.00049 -0.00042
O26 0.01287 0.00696 -0.00024
O27 -0.00012 0.00027 -0.00020
O28 -0.00366 -0.00114 0.00396
O29 -0.00061 -0.00989 -0.00481
O30 -0.00095 -0.00093 -0.00828
O31 -0.00120 -0.00234 -0.00172
O32 0.00276 0.00982 0.00042
O33 0.00382 -0.00093 -0.00190
O34 0.00522 -0.00068 -0.00315
O35 -0.00470 0.00636 0.00520
O36 -0.01060 0.00296 -0.00489
K1 0.00167 -0.00044 0.00147
K2 -0.02474 0.01300 -0.01452
K3 -0.00971 0.00564 -0.00804
K4 -0.00870 0.00526 -0.00315
K5 0.00596 -0.00156 0.00344
K6 0.01303 -0.00768 0.00883
K7 0.00183 -0.00162 0.00310
K8 -0.00267 0.00191 -0.00679
K9 -0.00860 0.00570 -0.00637
K10 0.01130 -0.00827 0.00622
K11 0.00515 -0.00394 0.00254
K12 0.01318 -0.00741 0.00917
Nb1 0.03889 0.00096 -0.00164
Nb2 -0.00209 0.01307 -0.02205
Nb3 -0.02515 -0.00963 -0.00295
Nb4 0.00633 -0.01335 0.01712
Ru1 -0.02100 -0.01732 0.01704
Ru2 0.00359 0.02276 -0.01863
Ru3 0.00168 -0.00147 -0.00608
Ru4 0.01492 0.00411 0.00264
Ta1 0.01154 0.01767 -0.00718
Ta2 0.00231 0.00056 -0.00402
Ta3 -0.01234 -0.01521 0.01448
Ta4 -0.01715 0.00330 0.00566
```

For the strain xx, ε∞ xx has the slope (6.400342 − 6.310221)/0.02 = 4.5060. The slope of the inverse is −ε∞⁻¹ (slope) ε∞⁻¹. Here and for the indices, ε∞ is the unstrained one of the permittivity's run, from a mesh of 3×3×2, whose xx, yy, zz, yz, xz and xy are 6.4616, 6.4921, 6.3279, 0.0805, -0.0716, 0.0962. With the light's pairs xx, yy, zz, yz, xz and xy as rows and the strains as columns, and averaged over the symmetry, p with the atoms held is:

```
-0.109  -0.054  -0.031  -0.012  -0.021   0.008
-0.053  -0.108  -0.033   0.025   0.004  -0.003
-0.026  -0.027  -0.121  -0.010   0.012  -0.003
-0.012   0.024  -0.010  -0.037  -0.002   0.002
-0.019   0.006   0.013  -0.003  -0.036  -0.010
 0.009  -0.002  -0.003   0.004  -0.012  -0.053
```

The strain's forces shift the atoms by the inverse of the force constants times those forces, and the Raman tensors turn the shifts into a further change of ε∞, 4π/V times their product. That adds:

```
-0.019   0.011  -0.008   0.011   0.002  -0.001
 0.007  -0.014  -0.004  -0.004  -0.006   0.002
 0.008   0.010   0.011  -0.002   0.004  -0.002
 0.002  -0.011   0.001  -0.007   0.001   0.000
 0.012   0.002  -0.001   0.001  -0.009   0.003
-0.004   0.001   0.004  -0.001   0.005  -0.004
```

So the whole tensor is:

```
-0.128  -0.043  -0.039  -0.001  -0.019   0.007
-0.046  -0.122  -0.037   0.022  -0.003  -0.001
-0.018  -0.017  -0.110  -0.012   0.017  -0.005
-0.011   0.013  -0.009  -0.044  -0.001   0.002
-0.007   0.007   0.012  -0.002  -0.045  -0.007
 0.006  -0.001   0.001   0.003  -0.007  -0.057
```

The strain zz was repeated from a mesh of 3×3×2, which returned these values of ε∞ for its two senses:

```
6.476787 6.508282 6.377425 0.084663 -0.077333 0.098063
6.450489 6.479849 6.283880 0.075592 -0.064660 0.094064
```

Its largest entry is p₁₁ = -0.128. The tests of the frequencies move the ions' part by up to 0.0016, and an error of 1% in every Raman tensor, half of the largest change that the finer mesh made in a tensor's square, by up to 0.0003. That repeat moves its column by up to 0.0045. In quadrature, and rounded up, that is ±0.005. The cutoff and the size of the strains weren't tested.

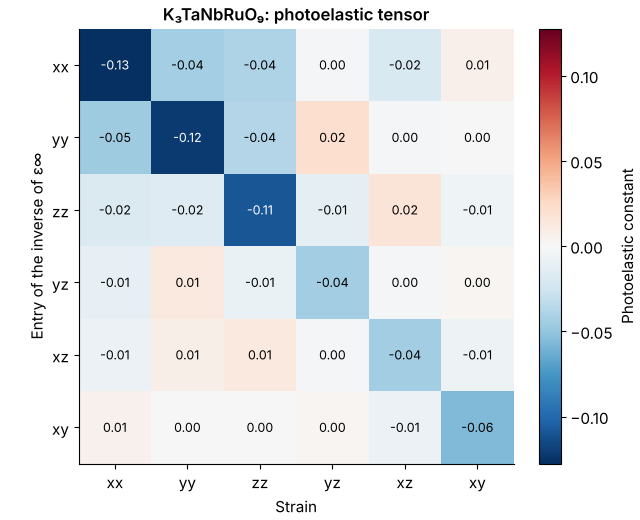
The photoelastic constants of ordering S67 (P1), with the atoms free: the change of each entry of the inverse of ε∞ for each strain.

The same stresses and forces give the elastic constants in GPa, with the atoms free:

```
388.5   90.2  121.1  -17.2  -31.4   14.0
 90.2  392.6  115.8   38.2    5.2   -2.4
121.1  115.8  363.8  -22.6   27.5  -12.2
-17.2   38.2  -22.6  137.4  -12.4    5.5
-31.4    5.2   27.5  -12.4  142.8  -17.4
 14.0   -2.4  -12.2    5.5  -17.4  111.6
```

Their inverse gives the strains for a pressure of 1 GPa as -0.1666, -0.1672, -0.1664, -0.0015, 0.0014, -0.0005%. Through p, ε∞ then changes by -0.01465, -0.01438 and -0.00966 along x, y and z, and over 2n that is -0.00288, -0.00282 and -0.00192 in the index for each GPa.

Sound bends light in proportion to n⁶p²/ρv³. The density ρ is 5725 kg/m³, and the speed v of a compression along each axis, taken as √(C/ρ) with that axis's own constant, is 8238, 8281 and 7972 m/s. With the light's polarisation as rows and the sound's direction as columns, the figures in 10⁻¹⁵ s³/kg are:

```
1.37  0.16  0.14
0.18  1.25  0.13
0.03  0.02  1.05
```

That leaves out the coupling to shear waves along an axis of low symmetry.

The error bars are numerical, and rounded up. They leave out the functional's own error, which is usually the larger, and all effects of temperature.

```
Our DFT code, r²SCAN+rVV10+U with spin, the stress and forces of a strained cell: 60 atoms (P1 at rest), 4×4×4 k-points, 500 eV, 60 s (median of 12 runs) on one NVIDIA GB200 GPU
Our DFT code, HSE06 with spin, ε∞ of a strained cell: 60 atoms (P1 at rest), 2×2×2 k-points, 500 eV, 3.2 min (median of 12 runs) on one NVIDIA GB200 GPU
Our DFT code, HSE06 with spin, ε∞ of a strained cell, from a finer mesh: 60 atoms (P1 at rest), 3×3×2 k-points, 500 eV, 7.8 min (median of 2 runs) on one NVIDIA GB200 GPU
```
